# Thermal conductivity of the lattice: Ho2Re3H18, polymorph S1

The DFT runs are in VASP (r²SCAN+rVV10).

The nominal charges in Ho2Re3H18 are Ho +3, Re +4 and H -1.

The phonons here are calculated in the learned interatomic potential that was used for the structure search.

Phonons carry heat in two ways. Each mode travels as a particle until it is scattered, which gives κ = Σ c·v·v·τ/V from its heat capacity c, group velocity v and lifetime τ. Where branches lie closer together than their widths, heat also passes between them like a wave. That second part, the coherence, comes from the terms of the Green–Kubo formula that join two different branches at one wave vector, each weighted by a Lorentzian of their difference in frequency with the sum of their widths. It is negligible in simple crystals, but its share grows with temperature, and it can dominate in large or soft cells. Both need the modes' widths, and so the cubic part of the energy.

## Polymorph S1

The structure (46 atoms in the primitive cell) is at rest in the potential, and its harmonic constants come from a supercell of 736 atoms.

### How anharmonic it is

Six supercells were drawn at each temperature from the harmonic phonons' own distribution of displacements, with zero-point motion and without modes under 0.3 THz. The measure is the rms of the force that the harmonic constants miss, over the rms of the whole force. Perturbation theory is taken here to be rough where that passes 0.4.

| T (K) | All atoms | H | Ho | Re |
| --- | --- | --- | --- | --- |
| 100 | 0.348 | 0.342 | 0.430 | 0.352 |
| 300 | 0.355 | 0.355 | 0.427 | 0.348 |
| 600 | 0.411 | 0.413 | 0.508 | 0.395 |

### Third-order force constants

Each atom of the primitive cell was moved by ±0.03 Å along each axis, together with each atom within 4.42 Å of it, in a supercell of 184 atoms. That took 76,680 supercells. From the force F on a third atom, Φ = −[F(+,+) − F(+,−) − F(−,+) + F(−,−)]/(4h²), where h is the step. The constants were kept for the 46,654 ordered sets of three atoms, the first in the primitive cell, that all lie within that range of one another. They should not depend on the order of the three, and averaging over the orders changed them by 0.56%. They should also sum to zero over any one atom, since moving the whole crystal costs nothing. The cut-off breaks that rule slightly, and restoring it changed them by 2.60%.

### Widths

A mode decays into two others, or merges with one, at a rate given by the golden rule, and its width is that rate over 2π. The sum runs over a mesh of 120 wave vectors, of which 42 are distinct, with tetrahedra for the conservation of energy. Natural isotopes add a width that doesn't depend on temperature. Widths here are full widths in THz, and a lifetime is τ = 1/(2π × width). These are the optical modes at Γ. The rule fails for a mode that is wider than its frequency, and overstates the isotopes' width in a flat branch. No separate long-range electric term is added to the phonons, so the splitting of longitudinal from transverse optical modes is missing at Γ and rough near it.

| Mode | THz | Width at 100 K | 300 K | 600 K | From isotopes | Lifetime at 300 K (ps) |
| --- | --- | --- | --- | --- | --- | --- |
| 4 | 1.63 | 0.0022 | 0.0085 | 0.0196 | 0.0000 | 18.7 |
| 5 | 1.70 | 0.0034 | 0.0131 | 0.0295 | 0.0000 | 12.1 |
| 6 | 2.11 | 0.0080 | 0.0378 | 0.0857 | 0.0001 | 4.20 |
| 7 | 2.34 | 0.0099 | 0.0383 | 0.0910 | 0.0000 | 4.15 |
| 8 | 2.40 | 0.0089 | 0.0331 | 0.0725 | 0.0001 | 4.79 |
| 9 | 2.46 | 0.0044 | 0.0173 | 0.0414 | 0.0000 | 9.17 |
| 10 | 2.47 | 0.0072 | 0.0257 | 0.0580 | 0.0000 | 6.18 |
| 11 | 2.61 | 0.0057 | 0.0196 | 0.0427 | 0.0000 | 8.13 |
| 12 | 2.67 | 0.0069 | 0.0285 | 0.0658 | 0.0000 | 5.57 |
| 13 | 2.68 | 0.0113 | 0.0441 | 0.1183 | 0.0000 | 3.61 |
| 14 | 2.73 | 0.0053 | 0.0239 | 0.0602 | 0.0000 | 6.64 |
| 15 | 3.14 | 0.0073 | 0.0258 | 0.0595 | 0.0001 | 6.16 |
| 16 | 3.33 | 0.0142 | 0.0464 | 0.1010 | 0.0001 | 3.42 |
| 17 | 3.34 | 0.0066 | 0.0261 | 0.0607 | 0.0002 | 6.05 |
| 18 | 3.60 | 0.0137 | 0.0451 | 0.0979 | 0.0002 | 3.51 |
| 19 | 3.61 | 0.0041 | 0.0144 | 0.0332 | 0.0004 | 10.8 |
| 20 | 3.65 | 0.0066 | 0.0222 | 0.0520 | 0.0002 | 7.11 |
| 21 | 3.74 | 0.0145 | 0.0449 | 0.0942 | 0.0003 | 3.52 |
| 22 | 3.79 | 0.0063 | 0.0213 | 0.0514 | 0.0003 | 7.36 |
| 23 | 4.07 | 0.0160 | 0.0556 | 0.1352 | 0.0002 | 2.85 |
| 24 | 4.39 | 0.0069 | 0.0268 | 0.0650 | 0.0003 | 5.87 |
| 25 | 4.42 | 0.0134 | 0.0463 | 0.1035 | 0.0006 | 3.39 |
| 26 | 4.45 | 0.0126 | 0.0376 | 0.0779 | 0.0003 | 4.19 |
| 27 | 4.46 | 0.0126 | 0.0409 | 0.0867 | 0.0004 | 3.85 |
| 28 | 4.53 | 0.0149 | 0.0548 | 0.1330 | 0.0005 | 2.88 |
| 29 | 5.25 | 0.0128 | 0.0431 | 0.1087 | 0.0010 | 3.61 |
| 30 | 5.58 | 0.0281 | 0.0787 | 0.1650 | 0.0000 | 2.02 |
| 31 | 10.16 | 0.0710 | 0.7633 | 2.0742 | 0.0036 | 0.208 |
| 32 | 10.51 | 0.0842 | 0.6606 | 1.6894 | 0.0000 | 0.241 |
| 33 | 12.36 | 0.1370 | 0.6817 | 1.6582 | 0.0196 | 0.227 |
| 34 | 12.63 | 0.1702 | 1.0474 | 2.5793 | 0.0000 | 0.152 |
| 35 | 13.25 | 0.1408 | 0.4858 | 1.0878 | 0.0000 | 0.328 |
| 36 | 13.39 | 0.1977 | 0.6406 | 1.3491 | 0.0151 | 0.243 |
| 37 | 14.21 | 0.2461 | 0.8222 | 1.8667 | 0.0000 | 0.194 |
| 38 | 14.48 | 0.1999 | 0.6986 | 1.5947 | 0.0281 | 0.219 |
| 39 | 14.69 | 0.1421 | 0.4343 | 1.0685 | 0.0154 | 0.354 |
| 40 | 15.33 | 0.0629 | 0.1996 | 0.4453 | 0.0026 | 0.787 |
| 41 | 15.36 | 0.0984 | 0.3420 | 0.7516 | 0.0014 | 0.463 |
| 42 | 15.39 | 0.1236 | 0.4084 | 0.8788 | 0.0032 | 0.387 |
| 43 | 17.32 | 0.3737 | 1.5316 | 3.6968 | 0.0000 | 0.104 |
| 44 | 17.90 | 0.3192 | 0.9606 | 2.0330 | 0.0121 | 0.164 |
| 45 | 18.02 | 0.2990 | 1.0010 | 2.2485 | 0.0087 | 0.158 |
| 46 | 18.69 | 0.2434 | 0.7794 | 1.8048 | 0.0226 | 0.198 |
| 47 | 18.76 | 0.1467 | 0.4608 | 1.0472 | 0.0453 | 0.314 |
| 48 | 18.78 | 0.2258 | 0.6181 | 1.3807 | 0.0176 | 0.250 |
| 49 | 19.07 | 0.2543 | 0.7765 | 1.6011 | 0.0019 | 0.204 |
| 50 | 19.44 | 0.3595 | 1.2747 | 2.7442 | 0.0038 | 0.124 |
| 51 | 20.20 | 0.1443 | 0.4112 | 0.8443 | 0.0003 | 0.387 |
| 52 | 20.58 | 0.2181 | 0.7100 | 1.6995 | 0.0182 | 0.219 |
| 53 | 21.06 | 0.4144 | 1.2364 | 2.5308 | 0.0136 | 0.127 |
| 54 | 21.19 | 0.3320 | 1.0006 | 2.0587 | 0.0209 | 0.156 |
| 55 | 21.87 | 0.2589 | 0.7416 | 1.5253 | 0.0053 | 0.213 |
| 56 | 22.17 | 0.5619 | 1.2744 | 2.4585 | 0.0275 | 0.122 |
| 57 | 22.40 | 0.4855 | 1.1650 | 2.3286 | 0.0260 | 0.134 |
| 58 | 22.52 | 0.5232 | 1.0614 | 2.0788 | 0.0080 | 0.149 |
| 59 | 22.66 | 1.4582 | 2.3320 | 4.3111 | 0.0022 | 0.0682 |
| 60 | 22.87 | 4.1549 | 6.1186 | 10.6049 | 0.0217 | 0.0259 |
| 61 | 23.56 | 0.1936 | 0.5736 | 1.2618 | 0.0042 | 0.275 |
| 62 | 24.02 | 0.1494 | 0.5722 | 1.6349 | 0.0015 | 0.277 |
| 63 | 24.33 | 0.1856 | 0.4822 | 1.0298 | 0.0256 | 0.313 |
| 64 | 24.33 | 0.1816 | 0.5143 | 1.1000 | 0.0352 | 0.290 |
| 65 | 24.55 | 0.1289 | 0.3292 | 0.6933 | 0.0332 | 0.439 |
| 66 | 24.59 | 0.1324 | 0.3344 | 0.7361 | 0.0384 | 0.427 |
| 67 | 24.69 | 0.2630 | 0.6685 | 1.4547 | 0.0352 | 0.226 |
| 68 | 25.19 | 0.1448 | 0.4140 | 1.0284 | 0.0159 | 0.370 |
| 69 | 26.38 | 0.2257 | 0.6874 | 1.5512 | 0.0208 | 0.225 |
| 70 | 26.66 | 0.1825 | 0.4958 | 1.2500 | 0.0084 | 0.316 |
| 71 | 26.78 | 0.1770 | 0.5235 | 2.4247 | 0.0248 | 0.290 |
| 72 | 27.03 | 0.2319 | 0.5463 | 1.3080 | 0.0481 | 0.268 |
| 73 | 27.36 | 0.3085 | 0.7717 | 1.5428 | 0.0492 | 0.194 |
| 74 | 27.48 | 0.2449 | 0.5800 | 1.2012 | 0.0561 | 0.250 |
| 75 | 27.54 | 0.2223 | 0.5068 | 0.9967 | 0.0170 | 0.304 |
| 76 | 27.69 | 0.2272 | 0.4850 | 0.9334 | 0.1602 | 0.247 |
| 77 | 28.59 | 0.4704 | 1.0468 | 2.8326 | 0.0769 | 0.142 |
| 78 | 29.20 | 0.5542 | 1.3747 | 4.1440 | 0.0282 | 0.113 |
| 79 | 29.34 | 0.1884 | 0.5162 | 1.2839 | 0.0378 | 0.287 |
| 80 | 29.40 | 0.2745 | 0.6205 | 1.6853 | 0.0712 | 0.230 |
| 81 | 29.74 | 0.3640 | 0.7885 | 1.6694 | 0.0686 | 0.186 |
| 82 | 29.81 | 1.0989 | 1.7816 | 3.6746 | 0.0380 | 0.0875 |
| 83 | 30.59 | 0.4097 | 0.6336 | 1.2988 | 0.6580 | 0.123 |
| 84 | 30.63 | 0.2572 | 0.5305 | 1.3307 | 0.3137 | 0.189 |
| 85 | 30.67 | 0.3818 | 0.6508 | 1.5501 | the rule fails | none |
| 86 | 30.72 | 0.5683 | 0.9860 | 2.6601 | 0.0000 | 0.161 |
| 87 | 32.59 | 0.5847 | 1.3536 | 2.9453 | 0.0000 | 0.118 |
| 88 | 32.60 | 0.4073 | 0.9184 | 2.2004 | 0.1346 | 0.151 |
| 89 | 32.65 | 0.3293 | 0.6354 | 1.7099 | 0.2287 | 0.184 |
| 90 | 32.88 | 0.1468 | 0.3671 | 1.0507 | 0.2913 | 0.242 |
| 91 | 33.34 | 0.5214 | 0.9763 | 2.2427 | 0.0630 | 0.153 |
| 92 | 34.61 | 0.7846 | 1.4955 | 2.8576 | 0.1540 | 0.0965 |
| 93 | 35.11 | 0.4302 | 0.6794 | 1.2385 | 0.0000 | 0.234 |
| 94 | 35.26 | 0.5586 | 0.8630 | 1.5846 | 0.5088 | 0.116 |
| 95 | 35.49 | 0.4137 | 0.8089 | 1.6697 | 0.0799 | 0.179 |
| 96 | 36.22 | 1.0535 | 2.6537 | 5.3920 | 0.0000 | 0.0600 |
| 97 | 37.96 | 0.6019 | 0.7664 | 1.2053 | the rule fails | none |
| 98 | 38.03 | 0.2524 | 0.3111 | 0.4913 | 0.0000 | 0.512 |
| 99 | 38.32 | 0.4814 | 0.6939 | 1.1986 | the rule fails | none |
| 100 | 38.41 | 0.3605 | 0.4292 | 0.6897 | 0.0000 | 0.371 |
| 101 | 39.08 | 1.3239 | 1.8309 | 2.9405 | 0.4422 | 0.0700 |
| 102 | 39.28 | 2.0081 | 3.2867 | 5.5975 | the rule fails | none |
| 103 | 43.36 | 6.3391 | 7.9109 | 11.9763 | 0.0000 | 0.0201 |
| 104 | 45.49 | 1.9615 | 4.5271 | 8.9131 | 0.0458 | 0.0348 |
| 105 | 45.65 | 0.2702 | 0.3484 | 0.6004 | 0.8341 | 0.135 |
| 106 | 45.72 | 1.6115 | 3.9346 | 7.7453 | 0.0000 | 0.0405 |
| 107 | 45.87 | 0.3094 | 0.3812 | 0.6296 | 0.0000 | 0.418 |
| 108 | 45.92 | 0.4326 | 0.5559 | 0.9564 | the rule fails | none |
| 109 | 47.97 | 5.9198 | 10.1603 | 17.3432 | the rule fails | none |
| 110 | 48.01 | 3.6304 | 5.3701 | 8.6398 | the rule fails | none |
| 111 | 57.73 | 0.8570 | 1.0183 | 1.4069 | the rule fails | none |
| 112 | 57.78 | 1.6489 | 1.8862 | 2.5287 | 0.9510 | 0.0561 |
| 113 | 57.86 | 3.4878 | 3.8409 | 4.9734 | the rule fails | none |
| 114 | 57.94 | 0.8780 | 1.2817 | 2.0690 | the rule fails | none |
| 115 | 58.63 | 0.4153 | 0.5930 | 0.9256 | 0.2979 | 0.179 |
| 116 | 58.74 | 3.6622 | 3.8943 | 4.8465 | 0.6264 | 0.0352 |
| 117 | 58.84 | 2.4765 | 2.6506 | 3.3144 | 0.1485 | 0.0569 |
| 118 | 58.98 | 1.8145 | 2.0822 | 2.7724 | 0.7118 | 0.0570 |
| 119 | 59.20 | 5.0202 | 5.2025 | 6.2991 | 0.2133 | 0.0294 |
| 120 | 59.31 | 3.4851 | 3.6298 | 4.4065 | 0.9722 | 0.0346 |
| 121 | 59.44 | 6.6895 | 6.8755 | 8.2475 | the rule fails | none |
| 122 | 59.44 | 4.4827 | 4.6278 | 5.5803 | 1.6745 | 0.0253 |
| 123 | 59.47 | 1.2959 | 1.4714 | 1.9573 | 0.1799 | 0.0964 |
| 124 | 59.69 | 6.2679 | 6.4649 | 7.7735 | 0.3794 | 0.0233 |
| 125 | 59.76 | 3.8463 | 4.0109 | 4.8833 | 0.0777 | 0.0389 |
| 126 | 59.86 | 0.9533 | 1.1675 | 1.6296 | 0.1985 | 0.117 |
| 127 | 60.14 | 0.7583 | 0.8976 | 1.2246 | 1.0248 | 0.0828 |
| 128 | 60.14 | 0.8626 | 1.0747 | 1.5219 | 0.9693 | 0.0779 |
| 129 | 60.33 | 0.9159 | 1.1048 | 1.5286 | 0.5013 | 0.0991 |
| 130 | 60.34 | 1.2195 | 1.3555 | 1.7595 | 0.2104 | 0.102 |
| 131 | 60.45 | 0.3737 | 0.5177 | 0.7881 | 0.1254 | 0.247 |
| 132 | 60.86 | 0.1371 | 0.2382 | 0.4036 | 0.2283 | 0.341 |
| 133 | 60.94 | 0.4055 | 0.4856 | 0.6782 | 0.6396 | 0.141 |
| 134 | 60.99 | 0.0638 | 0.0945 | 0.1492 | the rule fails | none |
| 135 | 61.14 | 0.3593 | 0.4653 | 0.6767 | 0.3623 | 0.192 |
| 136 | 61.33 | 23.8822 | 24.4155 | 28.8118 | 0.0965 | 0.00649 |
| 137 | 61.36 | 0.3546 | 0.4263 | 0.5873 | the rule fails | none |
| 138 | 61.49 | 0.1995 | 0.3706 | 0.6469 | 0.0000 | 0.429 |

Over the whole mesh at 300 K, with the branches numbered by frequency and the means weighted by heat capacity:

| Branch | Mean THz | Heat capacity (kJ/(m³ K)) | Mean speed (km/s) | Mean width (THz) | Particle conductivity (mW/(m K)) |
| --- | --- | --- | --- | --- | --- |
| 1 | 1.15 | 38.2 | 1.098 | 0.0206 | 299.0 |
| 2 | 1.31 | 38.2 | 1.198 | 0.0194 | 370.6 |
| 3 | 1.60 | 38.1 | 0.982 | 0.0212 | 303.0 |
| 4 | 1.74 | 38.4 | 0.715 | 0.0205 | 87.0 |
| 5 | 1.89 | 38.3 | 0.737 | 0.0226 | 103.3 |
| 6 | 2.10 | 38.3 | 0.649 | 0.0296 | 39.8 |
| 7 | 2.22 | 38.2 | 0.570 | 0.0299 | 31.2 |
| 8 | 2.33 | 38.2 | 0.497 | 0.0271 | 25.2 |
| 9 | 2.42 | 38.1 | 0.516 | 0.0264 | 27.2 |
| 10 | 2.50 | 38.1 | 0.490 | 0.0249 | 36.9 |
| 11 | 2.62 | 38.1 | 0.527 | 0.0240 | 30.4 |
| 12 | 2.72 | 38.0 | 0.549 | 0.0249 | 36.3 |
| 13 | 2.84 | 38.0 | 0.605 | 0.0252 | 40.2 |
| 14 | 2.95 | 37.9 | 0.566 | 0.0267 | 31.6 |
| 15 | 3.12 | 37.8 | 0.570 | 0.0307 | 32.2 |
| 16 | 3.23 | 37.8 | 0.423 | 0.0345 | 16.6 |
| 17 | 3.34 | 37.7 | 0.363 | 0.0267 | 12.8 |
| 18 | 3.48 | 37.6 | 0.393 | 0.0290 | 13.1 |
| 19 | 3.59 | 37.6 | 0.379 | 0.0290 | 11.9 |
| 20 | 3.68 | 37.5 | 0.369 | 0.0313 | 10.7 |
| 21 | 3.77 | 37.5 | 0.343 | 0.0373 | 7.9 |
| 22 | 3.85 | 37.4 | 0.323 | 0.0397 | 7.9 |
| 23 | 4.10 | 37.3 | 0.341 | 0.0417 | 7.2 |
| 24 | 4.20 | 37.2 | 0.399 | 0.0420 | 10.3 |
| 25 | 4.31 | 37.1 | 0.335 | 0.0406 | 7.1 |
| 26 | 4.39 | 37.1 | 0.355 | 0.0461 | 6.9 |
| 27 | 4.50 | 37.0 | 0.257 | 0.0517 | 3.6 |
| 28 | 4.60 | 36.9 | 0.270 | 0.0531 | 3.4 |
| 29 | 5.21 | 36.5 | 0.387 | 0.0440 | 7.4 |
| 30 | 5.40 | 36.3 | 0.391 | 0.0631 | 5.5 |
| 31 | 10.23 | 31.0 | 0.260 | 0.5267 | 0.3 |
| 32 | 10.34 | 30.9 | 0.260 | 0.6265 | 0.2 |
| 33 | 12.36 | 28.2 | 0.261 | 0.9100 | 0.1 |
| 34 | 12.55 | 27.9 | 0.261 | 1.0631 | 0.1 |
| 35 | 13.36 | 26.7 | 0.293 | 0.5657 | 0.3 |
| 36 | 13.50 | 26.6 | 0.388 | 0.6522 | 0.4 |
| 37 | 14.44 | 25.2 | 0.328 | 0.4503 | 0.4 |
| 38 | 14.53 | 25.1 | 0.356 | 0.4944 | 0.4 |
| 39 | 14.75 | 24.8 | 0.535 | 0.4360 | 1.2 |
| 40 | 15.04 | 24.3 | 0.472 | 0.3672 | 1.0 |
| 41 | 15.21 | 24.1 | 0.497 | 0.4336 | 0.8 |
| 42 | 15.51 | 23.7 | 0.561 | 0.5399 | 0.8 |
| 43 | 17.48 | 20.9 | 0.606 | 1.1205 | 0.4 |
| 44 | 17.80 | 20.5 | 0.574 | 1.1185 | 0.4 |
| 45 | 18.04 | 20.1 | 0.449 | 0.7761 | 0.4 |
| 46 | 18.44 | 19.6 | 0.631 | 0.6239 | 1.0 |
| 47 | 18.73 | 19.2 | 0.216 | 0.5496 | 0.1 |
| 48 | 18.80 | 19.1 | 0.303 | 0.6116 | 0.2 |
| 49 | 19.30 | 18.4 | 0.898 | 1.0416 | 1.2 |
| 50 | 19.56 | 18.1 | 0.293 | 1.5114 | 0.1 |
| 51 | 20.38 | 17.0 | 0.387 | 0.4781 | 0.3 |
| 52 | 20.52 | 16.9 | 0.471 | 0.5805 | 0.5 |
| 53 | 21.12 | 16.1 | 0.551 | 1.3043 | 0.3 |
| 54 | 21.31 | 15.9 | 0.348 | 0.9516 | 0.1 |
| 55 | 21.69 | 15.4 | 0.583 | 0.7989 | 0.4 |
| 56 | 22.10 | 14.9 | 0.499 | 1.1786 | 0.4 |
| 57 | 22.31 | 14.7 | 0.479 | 1.2158 | 0.2 |
| 58 | 22.42 | 14.6 | 0.647 | 1.5676 | 0.3 |
| 59 | 22.78 | 14.1 | 0.587 | 4.1187 | 0.2 |
| 60 | 22.98 | 13.9 | 0.456 | 2.3898 | 0.1 |
| 61 | 23.45 | 13.4 | 0.496 | 0.5961 | 0.4 |
| 62 | 23.80 | 13.0 | 0.812 | 0.6500 | 0.9 |
| 63 | 24.21 | 12.6 | 0.440 | 0.5241 | 0.3 |
| 64 | 24.35 | 12.4 | 0.461 | 0.5256 | 0.3 |
| 65 | 24.59 | 12.2 | 0.442 | 0.5550 | 0.3 |
| 66 | 24.72 | 12.0 | 0.283 | 0.7887 | 0.1 |
| 67 | 25.00 | 11.7 | 0.699 | 0.6753 | 0.6 |
| 68 | 25.36 | 11.4 | 0.580 | 0.5430 | 0.4 |
| 69 | 26.35 | 10.4 | 0.456 | 0.4981 | 0.3 |
| 70 | 26.52 | 10.3 | 0.502 | 0.5709 | 0.3 |
| 71 | 26.85 | 10.0 | 0.478 | 0.7232 | 0.2 |
| 72 | 27.06 | 9.8 | 0.425 | 0.6662 | 0.2 |
| 73 | 27.33 | 9.6 | 0.281 | 0.6798 | 0.1 |
| 74 | 27.48 | 9.4 | 0.275 | 0.6299 | 0.1 |
| 75 | 27.62 | 9.3 | 0.206 | 0.6341 | 0.0 |
| 76 | 27.68 | 9.3 | 0.152 | 0.6045 | 0.0 |
| 77 | 28.70 | 8.4 | 0.628 | 1.1504 | 0.2 |
| 78 | 29.17 | 8.1 | 0.651 | 1.0720 | 0.2 |
| 79 | 29.40 | 7.9 | 0.425 | 0.8389 | 0.1 |
| 80 | 29.54 | 7.8 | 0.407 | 0.7790 | 0.1 |
| 81 | 29.68 | 7.7 | 0.241 | 0.8547 | 0.0 |
| 82 | 29.77 | 7.6 | 0.277 | 1.5624 | 0.0 |
| 83 | 30.59 | 7.0 | 0.090 | 1.0116 | 0.0 |
| 84 | 30.62 | 7.0 | 0.086 | 0.9234 | 0.0 |
| 85 | 30.66 | 7.0 | 0.063 | the rule fails | 0.0 |
| 86 | 30.68 | 7.0 | 0.077 | 1.3461 | 0.0 |
| 87 | 32.62 | 5.8 | 0.063 | 1.0601 | 0.0 |
| 88 | 32.68 | 5.7 | 0.148 | 0.8447 | 0.0 |
| 89 | 32.86 | 5.6 | 0.434 | 1.1238 | 0.1 |
| 90 | 32.93 | 5.6 | 0.315 | 0.9393 | 0.0 |
| 91 | 33.53 | 5.2 | 1.027 | 2.2107 | 0.2 |
| 92 | 34.44 | 4.8 | 0.728 | 2.2012 | 0.1 |
| 93 | 35.16 | 4.4 | 0.184 | 1.0413 | 0.0 |
| 94 | 35.28 | 4.4 | 0.089 | 1.3492 | 0.0 |
| 95 | 35.44 | 4.3 | 0.156 | 1.1334 | 0.0 |
| 96 | 35.87 | 4.1 | 1.039 | 2.8231 | 0.1 |
| 97 | 37.95 | 3.3 | 0.099 | the rule fails | 0.0 |
| 98 | 37.98 | 3.3 | 0.108 | 1.7187 | 0.0 |
| 99 | 38.34 | 3.2 | 0.074 | the rule fails | 0.0 |
| 100 | 38.39 | 3.1 | 0.062 | 2.3115 | 0.0 |
| 101 | 39.14 | 2.9 | 0.245 | 2.1485 | 0.0 |
| 102 | 39.27 | 2.9 | 0.081 | the rule fails | 0.0 |
| 103 | 43.76 | 1.7 | 1.754 | 6.4055 | 0.1 |
| 104 | 45.09 | 1.5 | 1.930 | 9.2931 | 0.1 |
| 105 | 45.57 | 1.4 | 0.182 | 1.6849 | 0.0 |
| 106 | 45.64 | 1.4 | 0.151 | 1.7558 | 0.0 |
| 107 | 45.91 | 1.3 | 0.099 | 2.0164 | 0.0 |
| 108 | 45.97 | 1.3 | 0.171 | the rule fails | 0.0 |
| 109 | 47.97 | 1.1 | 0.113 | the rule fails | 0.0 |
| 110 | 48.01 | 1.1 | 0.037 | the rule fails | 0.0 |
| 111 | 57.70 | 0.3 | 0.128 | the rule fails | 0.0 |
| 112 | 57.79 | 0.3 | 0.153 | 6.0562 | 0.0 |
| 113 | 57.87 | 0.3 | 0.095 | the rule fails | 0.0 |
| 114 | 57.94 | 0.3 | 0.117 | the rule fails | 0.0 |
| 115 | 58.68 | 0.3 | 0.219 | 1.6587 | 0.0 |
| 116 | 58.75 | 0.3 | 0.190 | 2.4824 | 0.0 |
| 117 | 58.88 | 0.3 | 0.245 | 3.5198 | 0.0 |
| 118 | 58.95 | 0.3 | 0.227 | 3.3702 | 0.0 |
| 119 | 59.25 | 0.3 | 0.219 | 6.8468 | 0.0 |
| 120 | 59.33 | 0.3 | 0.181 | 4.6901 | 0.0 |
| 121 | 59.40 | 0.3 | 0.163 | the rule fails | 0.0 |
| 122 | 59.46 | 0.3 | 0.209 | 5.3220 | 0.0 |
| 123 | 59.55 | 0.3 | 0.231 | 3.2330 | 0.0 |
| 124 | 59.66 | 0.3 | 0.240 | 4.6535 | 0.0 |
| 125 | 59.89 | 0.2 | 0.295 | 2.2398 | 0.0 |
| 126 | 59.97 | 0.2 | 0.304 | 1.5502 | 0.0 |
| 127 | 60.15 | 0.2 | 0.182 | 1.6116 | 0.0 |
| 128 | 60.22 | 0.2 | 0.213 | 1.8069 | 0.0 |
| 129 | 60.29 | 0.2 | 0.171 | 2.0544 | 0.0 |
| 130 | 60.38 | 0.2 | 0.193 | 1.6482 | 0.0 |
| 131 | 60.53 | 0.2 | 0.385 | 1.0005 | 0.0 |
| 132 | 60.80 | 0.2 | 0.325 | 0.7865 | 0.0 |
| 133 | 60.91 | 0.2 | 0.135 | 1.7567 | 0.0 |
| 134 | 60.96 | 0.2 | 0.151 | the rule fails | 0.0 |
| 135 | 61.11 | 0.2 | 0.308 | 1.1662 | 0.0 |
| 136 | 61.26 | 0.2 | 0.278 | 4.8866 | 0.0 |
| 137 | 61.37 | 0.2 | 0.178 | the rule fails | 0.0 |
| 138 | 61.42 | 0.2 | 0.127 | 1.6294 | 0.0 |

The heat capacity comes to 2.10 MJ/(m³ K), and the last column to 1.64 W/(m K). The mean mode moves at 0.47 km/s and has a width of 0.46 THz, against a mean spacing between branches of 61.49/138 = 0.45 THz. Weighted by the particle conductivity, the median speed is 1.68 km/s, the median lifetime 11 ps and the median mean free path 18 nm.

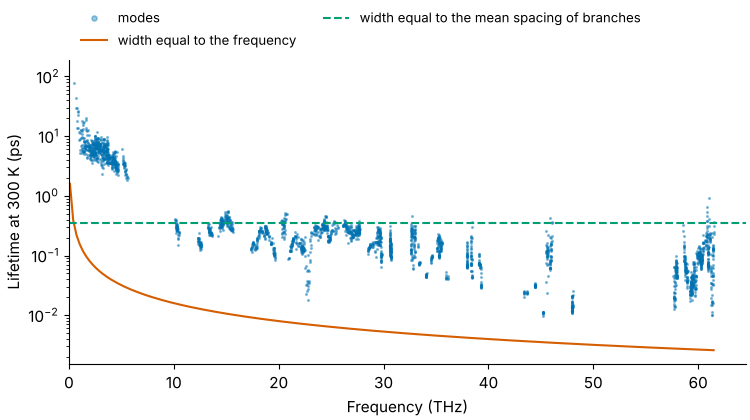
The lifetimes at 300 K of 2,500 modes of S1, picked at random from the mesh's distinct wave vectors. Modes below the dashed line overlap their neighbours, as do some above it where branches crowd. Below the solid line a mode would hardly oscillate, and none of those drawn lies there. The short lifetimes in flat branches from 30.7 THz up are probably artefacts of the rule for isotopes, which fails there.

### The conductivity

Conductivities are in W/(m K). x, y and z are the Cartesian axes in which the conventional cell's unit vectors are a = (1.000, 0.000, 0.000), b = (0.000, 1.000, 0.000), c = (−0.191, 0.000, 0.982).

| T (K) | xx | yy | zz | yz | xz | xy | Mean as particles | Mean between branches | Mean in total | Width ÷ frequency, capped at 100%, mean by heat capacity |
| --- | --- | --- | --- | --- | --- | --- | --- | --- | --- | --- |
| 50 | 13.231 | 17.303 | 12.208 | 0.000 | −2.269 | 0.000 | 14.116 | 0.131 | 14.247 | 0.1% |
| 100 | 5.970 | 7.401 | 5.286 | 0.000 | −1.051 | 0.000 | 6.002 | 0.217 | 6.219 | 0.3% |
| 150 | 3.856 | 4.672 | 3.438 | 0.000 | −0.687 | 0.000 | 3.755 | 0.233 | 3.989 | 0.7% |
| 200 | 2.834 | 3.379 | 2.560 | 0.000 | −0.504 | 0.000 | 2.670 | 0.254 | 2.924 | 1.2% |
| 300 | 1.906 | 2.213 | 1.781 | 0.000 | −0.322 | 0.000 | 1.645 | 0.322 | 1.967 | 2.5% |
| 400 | 1.522 | 1.726 | 1.470 | 0.000 | −0.234 | 0.000 | 1.174 | 0.398 | 1.573 | 3.9% |
| 500 | 1.333 | 1.484 | 1.322 | 0.000 | −0.184 | 0.000 | 0.911 | 0.469 | 1.380 | 5.3% |
| 600 | 1.230 | 1.349 | 1.243 | 0.000 | −0.153 | 0.000 | 0.743 | 0.531 | 1.274 | 6.6% |
| 750 | 1.147 | 1.241 | 1.182 | 0.000 | −0.123 | 0.000 | 0.583 | 0.607 | 1.190 | 8.5% |
| 900 | 1.104 | 1.186 | 1.151 | 0.000 | −0.104 | 0.000 | 0.480 | 0.667 | 1.147 | 10.3% |

At 300 K the principal values are 1.52, 2.17 and 2.21, and the terms between branches give 16% of the mean. From 300 to 600 K the mean goes as T to the power −0.63, where particles with a classical heat capacity would give −1. The value at 50 K hangs on few modes, and is the least sure.

With the heat capacity C, the mean conductivity gives the diffusivity κ/C, which sets how fast a change of temperature spreads, and the effusivity √(κC), which sets how much heat a surface takes up.

| T (K) | κ (W/(m K)) | C (MJ/(m³ K)) | Diffusivity (mm²/s) | Effusivity (W √s/(m² K)) |
| --- | --- | --- | --- | --- |
| 100 | 6.22 | 0.986 | 6.31 | 2480 |
| 300 | 1.97 | 2.10 | 0.938 | 2030 |
| 600 | 1.27 | 3.46 | 0.368 | 2100 |

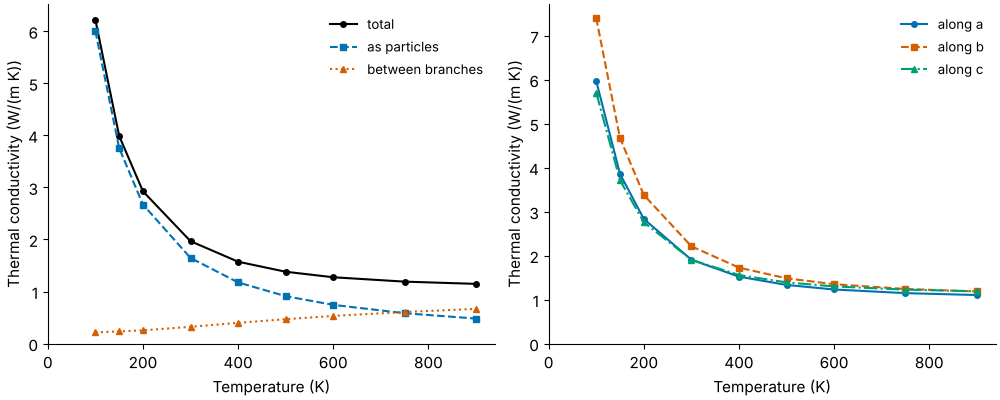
The lattice's thermal conductivity of S1, from the first run (on a mesh, with Lorentzian lines), as the mean over directions with its two parts (left), and in total along the conventional cell's axes (right).

### Which phonons carry it

| Frequency (THz) | Particle conductivity at 300 K (mW/(m K)) |
| --- | --- |
| 0.00 to 3.07 | 1472.3 |
| 3.07 to 6.15 | 154.1 |
| 6.15 to 9.22 | 0.0 |
| 9.22 to 12.30 | 0.5 |
| 12.30 to 15.37 | 4.7 |
| 15.37 to 18.45 | 2.7 |
| 18.45 to 21.52 | 3.1 |
| 21.52 to 24.60 | 3.7 |
| 24.60 to 27.67 | 2.4 |
| 27.67 to 30.75 | 0.8 |
| 30.75 to 33.82 | 0.3 |
| 33.82 to 36.90 | 0.3 |
| 36.90 to 39.97 | 0.0 |
| 39.97 to 43.05 | 0.0 |
| 43.05 to 46.12 | 0.1 |
| 46.12 to 49.20 | 0.0 |
| 49.20 to 52.27 | 0.0 |
| 52.27 to 55.35 | 0.0 |
| 55.35 to 58.42 | 0.0 |
| 58.42 to 61.49 | 0.0 |

| Mean free path up to (nm) | Share of the particle conductivity |
| --- | --- |
| 0.12 | 0.3% |
| 0.24 | 0.8% |
| 0.48 | 1.1% |
| 0.96 | 1.6% |
| 1.9 | 4.5% |
| 3.9 | 14.7% |
| 7.7 | 31.1% |
| 15 | 46.7% |
| 31 | 60.0% |
| 62 | 80.1% |
| 124 | 96.6% |

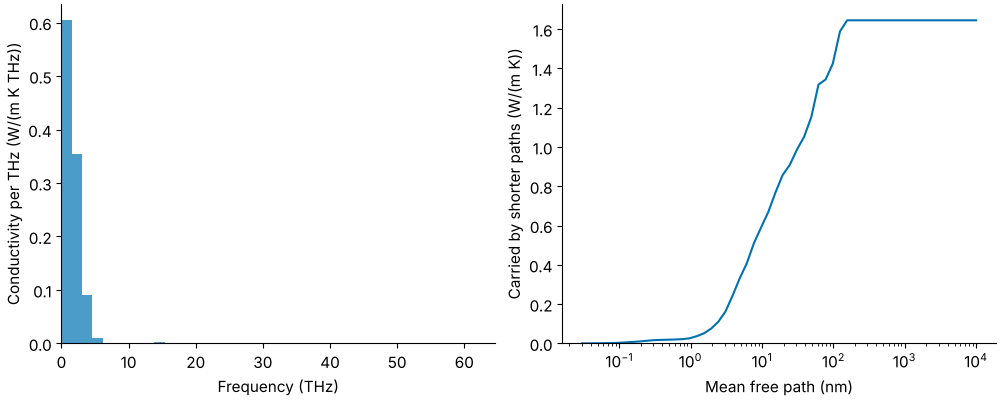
Which phonons of S1 carry the particle part of the conductivity at 300 K, by frequency (left) and accumulated over mean free path (right). Half of it comes from under 1.3 THz, and half from paths shorter than 18 nm.

Walls a distance L apart add a rate of about v/L to each mode. This is the mean conductivity with them, taking the terms between branches as unchanged, beside that of an isotopically pure crystal.

| T (K) | Large crystal | L = 10 nm | L = 30 nm | L = 100 nm | L = 1,000 nm | No isotopes |
| --- | --- | --- | --- | --- | --- | --- |
| 100 | 6.22 | 1.25 | 2.18 | 3.45 | 5.50 | 6.24 |
| 300 | 1.97 | 0.970 | 1.29 | 1.61 | 1.91 | 1.97 |
| 600 | 1.27 | 0.932 | 1.07 | 1.18 | 1.26 | 1.27 |

### Convergence

At 300 K, as means over directions in W/(m K):

| Run | Wave vectors | Range of the constants (Å) | As particles | Between branches | Total |
| --- | --- | --- | --- | --- | --- |
| Main | 120 | 4.42 | 1.645 | 0.322 | 1.967 |
| Coarser mesh | 36 | 4.42 | 1.401 | 0.281 | 1.682 |
| Coarser mesh and shorter range | 36 | 3.62 | 1.678 | 0.278 | 1.956 |

The bar below also uses the test against r²SCAN+rVV10 that was made for the thermal expansion, in which the potential's harmonic forces were 1.01 times DFT's, and its anharmonic ones 1.00 times.

The runs' differences give an error bar on the mean at 300 K. Where the finer mesh gives more, what a mesh misses is taken to go as its spacing. The particle part goes as the harmonic constants to the power 3.5, over the square of the cubic ones, and the coherence roughly as the root of the harmonic ones. Scaling each set to match DFT's forces gives the last two rows.

| Source | Arithmetic | Change (W/(m K)) |
| --- | --- | --- |
| Mesh, carried on to an endless one | (1.967 − 1.682)/(∛(120/36) − 1) | 0.577 |
| Range of the constants | 1.956 − 1.682 | 0.274 |
| The potential against DFT, in the particle part | 1.645 × (1.00²/1.01^3.5 − 1) | −0.056 |
| The potential against DFT, in the coherence | 0.322 × (1/√1.01 − 1) | −0.002 |

The root of the sum of their squares is 0.641 W/(m K).

A finite mesh misses the longest sound waves, and relaxation times treat collisions that keep the crystal momentum as if they resisted the flow. Both tend to make the value too low, and leaving out four-phonon scattering and defects makes it too high.

## The polymorph's values

At 300 K the mean is 2.0 ± 0.6 W/(m K). That bar is the mean's alone, and covers the mesh and the range of the third-order constants, and the potential's difference from DFT. It doesn't cover the harmonic supercell's size, four-phonon scattering, the shift of frequencies with temperature or defects, which may matter more.

At 300 K S1 conducts 1.91, 2.21 and 1.91 W/(m K) along its conventional axes a, b and c. Half of its particle part comes from mean free paths under 18 nm, and grains of 30 nm would bring the mean down to 1.29 W/(m K).

A screw axis or glide plane pairs bands on the zone's faces. Where the mesh has points there, their heat can be counted as coherence, so that share may be too high and the particle part too low. The total is hardly affected, but the figures for grains and free paths rest on the particle part. In S1 a coarser mesh changes the value at 300 K by −14%, so it isn't converged to better than that. In S1 a shorter range for the third-order constants changes the value by 16%, so it isn't converged in that range. This is the lattice's part alone. If it is a metal, as in the DFT that relaxed it, the electrons carry heat too and scatter the phonons, and both are left out. In S1 41% of the rms force at 600 K isn't harmonic, so its values at that temperature and above are rough. For Ho in S1 43% of the rms force isn't harmonic at 100 K, so that element's motion is rough from there. No separate long-range electric term is added to the phonons, so the splitting of longitudinal from transverse optical modes is missing at Γ and rough near it. The values are for a perfect crystal, and assume that the phase survives at each temperature.


